# The orderings of GdMnSbO5 on framework F3

The nominal charges in GdMnSbO5 are Gd +3, Mn +2, Sb +5 and O -2. This lists ways in which its elements can be arranged on one framework, each relaxed, atoms and cell together. These energies come from a learned interatomic potential, not from DFT, and are for static structures at zero pressure.

Framework F3 was taken from state S13. In its cell of 64 atoms, Mn and Gd share sites, which gives 12870 arrangements. With the shared sites taken as alike it has space group P2/c, and 4 symmetry operations map the cell on itself. 646 distinct ones were relaxed. A lattice cluster expansion proposed most of them, by importance sampling, but every energy is the potential's own. In 14 the atoms left the framework as they relaxed.

The mean cell, in Å and degrees: a 5.329, b 7.301, c 20.594, α 90.0, β 90.0, γ 90.1
Its other atoms, in fractional coordinates:
Sb 0.506 0.499 0.000
Sb 0.493 0.501 0.500
Sb 0.001 0.262 0.750
Sb 0.000 0.761 0.750
Sb 0.495 0.002 0.499
Sb 0.510 0.998 0.001
Sb 0.994 0.740 0.250
Sb 0.001 0.239 0.250
O 0.759 0.440 0.560
O 0.295 0.551 0.573
O 0.668 0.250 0.001
O 0.688 0.052 0.573
O 0.847 0.512 0.748
O 0.704 0.189 0.704
O 0.180 0.280 0.667
O 0.297 0.687 0.704
O 0.830 0.794 0.667
O 0.228 0.935 0.557
O 0.170 0.731 0.833
O 0.697 0.833 0.795
O 0.153 0.011 0.753
O 0.302 0.333 0.795
O 0.345 0.749 0.000
O 0.334 0.456 0.921
O 0.796 0.571 0.949
O 0.689 0.957 0.923
O 0.225 0.070 0.946
O 0.824 0.241 0.833
O 0.799 0.927 0.053
O 0.341 0.041 0.081
O 0.657 0.751 0.500
O 0.674 0.546 0.080
O 0.843 0.990 0.248
O 0.687 0.662 0.208
O 0.161 0.767 0.166
O 0.303 0.166 0.205
O 0.834 0.270 0.166
O 0.218 0.425 0.053
O 0.174 0.218 0.333
O 0.702 0.311 0.296
O 0.150 0.491 0.250
O 0.298 0.815 0.294
O 0.330 0.251 0.500
O 0.303 0.950 0.425
O 0.764 0.066 0.442
O 0.688 0.450 0.427
O 0.228 0.569 0.442
O 0.828 0.714 0.334
The shared sites:
1 0.007 0.217 0.578
2 0.983 0.717 0.579
3 0.493 0.957 0.671
4 0.504 0.455 0.669
5 0.506 0.565 0.831
6 0.494 0.066 0.832
7 0.999 0.302 0.922
8 0.014 0.801 0.922
9 0.014 0.689 0.077
10 0.000 0.188 0.080
11 0.498 0.428 0.168
12 0.500 0.928 0.170
13 0.499 0.046 0.329
14 0.488 0.546 0.328
15 0.985 0.787 0.422
16 0.001 0.286 0.419

Each line gives the elements on the shared sites in that order, the space group before relaxing if it isn't P1, the number of arrangements that symmetry makes the same as this one, the relaxed volume in Å³/atom, and the energy in meV per atom above the lowest state of GdMnSbO5 that the search found. These are the 100 lowest of the 646, in no order.

Mn Gd Gd Gd Gd Gd Mn Mn Mn Mn Gd Mn Gd Mn Mn Gd, ×4, 12.33, +29.7
Gd Mn Mn Gd Gd Gd Mn Mn Mn Gd Mn Gd Mn Gd Gd Mn, ×4, 12.55, +28.6
Gd Mn Gd Gd Gd Gd Mn Mn Mn Gd Mn Mn Gd Gd Mn Mn, ×4, 12.36, +29.0
Gd Mn Gd Mn Gd Mn Mn Mn Gd Gd Gd Mn Gd Mn Gd Mn, ×4, 12.65, +27.5
Mn Mn Mn Gd Gd Gd Mn Gd Mn Gd Mn Gd Gd Gd Mn Mn, ×4, 12.40, +22.1
Gd Mn Mn Gd Mn Gd Gd Mn Mn Mn Gd Gd Mn Gd Gd Mn, ×4, 12.44, +28.3
Mn Mn Gd Gd Mn Gd Mn Gd Mn Gd Mn Gd Gd Gd Mn Mn, P-1, ×2, 12.38, +15.6
Gd Mn Mn Mn Gd Gd Mn Gd Mn Mn Gd Gd Gd Mn Gd Mn, ×4, 12.62, +24.6
Gd Gd Mn Mn Mn Mn Gd Gd Mn Mn Gd Gd Gd Mn Gd Mn, ×4, 12.55, +27.6
Mn Gd Gd Gd Gd Gd Mn Mn Mn Gd Mn Mn Gd Gd Mn Mn, ×4, 12.36, +30.0
Mn Mn Gd Gd Gd Gd Mn Mn Mn Mn Gd Gd Mn Mn Gd Gd, Pc, ×2, 12.18, +24.3
Mn Mn Gd Gd Mn Gd Gd Mn Mn Mn Gd Gd Mn Gd Gd Mn, ×4, 12.32, +27.8
Gd Mn Gd Mn Gd Gd Mn Mn Mn Gd Gd Gd Gd Mn Mn Mn, ×4, 12.64, +29.1
Mn Mn Mn Gd Gd Gd Gd Mn Mn Gd Mn Gd Mn Gd Mn Gd, ×4, 12.66, +25.5
Gd Gd Mn Gd Mn Gd Mn Mn Mn Mn Gd Gd Mn Gd Mn Gd, ×4, 12.46, +28.7
Mn Mn Gd Gd Mn Gd Mn Gd Gd Mn Gd Mn Mn Gd Gd Mn, ×4, 12.48, +28.4
Mn Mn Gd Gd Gd Gd Mn Gd Mn Mn Gd Gd Mn Mn Mn Gd, ×4, 12.36, +30.0
Mn Mn Gd Gd Gd Mn Mn Mn Mn Mn Gd Gd Gd Gd Gd Mn, ×4, 12.33, +25.1
Mn Mn Gd Gd Mn Gd Mn Gd Gd Gd Mn Mn Mn Mn Gd Gd, ×4, 12.56, +27.6
Mn Gd Gd Gd Mn Mn Gd Mn Gd Mn Mn Gd Mn Gd Mn Gd, ×4, 12.66, +30.3
Mn Gd Gd Mn Gd Gd Mn Mn Mn Gd Gd Gd Gd Mn Mn Mn, ×4, 12.44, +29.8
Gd Mn Gd Mn Gd Gd Mn Mn Mn Mn Mn Gd Gd Gd Mn Gd, ×4, 12.40, +26.4
Mn Mn Gd Gd Gd Gd Mn Mn Mn Gd Mn Gd Mn Gd Gd Mn, ×4, 12.43, +29.6
Gd Mn Gd Mn Mn Mn Gd Gd Mn Mn Gd Gd Gd Mn Gd Mn, ×4, 12.48, +29.1
Gd Mn Gd Mn Mn Gd Gd Mn Mn Mn Gd Gd Mn Gd Mn Gd, ×4, 12.47, +28.4
Gd Gd Mn Mn Gd Mn Gd Mn Mn Mn Gd Gd Mn Gd Mn Gd, ×4, 12.58, +26.8
Mn Gd Mn Gd Mn Gd Mn Gd Mn Gd Gd Gd Mn Gd Mn Mn, ×4, 12.69, +29.9
Mn Mn Gd Gd Gd Mn Mn Mn Mn Mn Gd Gd Gd Gd Mn Gd, ×4, 12.33, +24.0
Gd Mn Gd Mn Gd Gd Mn Mn Mn Gd Mn Gd Mn Gd Gd Mn, ×4, 12.55, +24.9
Gd Mn Gd Mn Gd Mn Mn Gd Mn Mn Gd Gd Gd Mn Gd Mn, ×4, 12.58, +24.1
Mn Mn Gd Gd Gd Gd Mn Mn Mn Mn Mn Gd Gd Gd Mn Gd, ×4, 12.32, +23.3
Mn Gd Gd Mn Gd Mn Gd Mn Gd Mn Gd Mn Gd Gd Mn Mn, ×4, 12.58, +24.1
Mn Gd Gd Gd Gd Gd Mn Mn Mn Mn Gd Gd Gd Mn Mn Mn, ×4, 12.28, +25.7
Mn Mn Gd Mn Gd Gd Mn Gd Mn Gd Mn Gd Gd Gd Mn Mn, ×4, 12.43, +24.9
Gd Mn Gd Mn Gd Mn Mn Gd Mn Gd Gd Gd Mn Mn Gd Mn, ×4, 12.63, +28.4
Mn Mn Gd Gd Gd Gd Mn Mn Mn Gd Mn Gd Mn Gd Mn Gd, ×4, 12.55, +26.0
Mn Mn Gd Gd Gd Gd Mn Gd Mn Mn Gd Gd Mn Gd Mn Mn, ×4, 12.34, +25.1
Mn Mn Gd Mn Gd Mn Mn Gd Mn Gd Gd Gd Gd Gd Mn Mn, ×4, 12.33, +29.0
Gd Mn Gd Mn Gd Mn Gd Mn Gd Mn Gd Mn Gd Gd Mn Mn, ×4, 12.60, +20.4
Mn Mn Gd Gd Mn Gd Mn Gd Mn Mn Gd Gd Gd Mn Gd Mn, ×4, 12.57, +28.0
Gd Mn Mn Gd Gd Gd Mn Mn Mn Mn Gd Gd Mn Gd Gd Mn, P-1, ×2, 12.30, +23.8
Gd Mn Gd Mn Mn Gd Mn Gd Mn Gd Mn Gd Gd Gd Mn Mn, ×4, 12.61, +22.4
Gd Mn Gd Mn Gd Gd Gd Mn Mn Mn Gd Gd Gd Mn Mn Mn, ×4, 12.59, +29.8
Mn Mn Gd Gd Gd Gd Mn Mn Gd Gd Mn Mn Gd Gd Mn Mn, Pc, ×2, 12.17, +23.9
Mn Mn Gd Gd Gd Mn Mn Gd Mn Mn Gd Mn Gd Gd Mn Gd, ×4, 12.44, +29.8
Mn Gd Mn Gd Gd Gd Mn Mn Mn Mn Mn Gd Gd Gd Mn Gd, ×4, 12.40, +22.1
Mn Gd Gd Mn Mn Gd Mn Gd Mn Gd Mn Gd Gd Gd Mn Mn, ×4, 12.48, +25.8
Gd Mn Gd Mn Gd Gd Mn Mn Gd Mn Gd Mn Gd Gd Mn Mn, ×4, 12.57, +28.7
Mn Gd Gd Mn Gd Gd Mn Mn Gd Mn Gd Mn Gd Mn Gd Mn, ×4, 12.59, +29.4
Mn Mn Gd Gd Mn Gd Mn Gd Mn Mn Gd Gd Gd Gd Mn Mn, ×4, 12.46, +22.7
Mn Mn Gd Gd Gd Mn Gd Mn Mn Gd Gd Gd Gd Mn Mn Mn, ×4, 12.55, +27.5
Mn Gd Gd Gd Gd Mn Mn Mn Gd Mn Gd Mn Gd Gd Mn Mn, ×4, 12.62, +30.0
Mn Mn Gd Gd Gd Gd Mn Mn Mn Gd Mn Gd Gd Mn Gd Mn, ×4, 12.56, +28.5
Mn Mn Mn Gd Gd Gd Gd Mn Gd Mn Mn Gd Gd Gd Mn Mn, ×4, 12.33, +28.2
Mn Gd Mn Gd Gd Gd Mn Mn Gd Mn Gd Mn Mn Gd Gd Mn, ×4, 12.58, +28.9
Mn Mn Gd Gd Gd Gd Mn Mn Gd Mn Gd Gd Mn Gd Mn Mn, ×4, 12.49, +28.1
Mn Mn Gd Mn Gd Gd Mn Gd Mn Gd Mn Gd Mn Mn Gd Gd, ×4, 12.62, +29.9
Gd Mn Gd Mn Mn Gd Mn Gd Mn Gd Gd Mn Gd Mn Gd Mn, ×4, 12.60, +22.9
Mn Gd Mn Gd Mn Gd Mn Gd Gd Mn Mn Gd Mn Mn Gd Gd, ×4, 12.61, +28.8
Mn Gd Gd Gd Gd Mn Mn Mn Mn Mn Gd Gd Gd Gd Mn Mn, ×4, 12.33, +24.5
Mn Mn Gd Gd Gd Mn Mn Mn Mn Gd Gd Gd Gd Gd Mn Mn, ×4, 12.28, +25.7
Mn Gd Gd Gd Gd Mn Gd Mn Gd Mn Gd Mn Gd Mn Mn Mn, ×4, 12.58, +25.2
Gd Mn Gd Mn Gd Mn Mn Mn Gd Mn Gd Gd Gd Mn Gd Mn, ×4, 12.62, +29.8
Mn Gd Mn Gd Mn Gd Mn Gd Mn Gd Mn Gd Mn Gd Gd Mn, ×4, 12.68, +22.9
Gd Mn Gd Mn Gd Mn Gd Mn Gd Mn Gd Mn Mn Gd Mn Gd, ×4, 12.62, +18.3
Gd Mn Gd Mn Gd Gd Mn Mn Mn Mn Gd Gd Gd Mn Gd Mn, P-1, ×2, 12.38, +15.5
Mn Mn Gd Gd Gd Mn Mn Gd Mn Gd Gd Mn Gd Mn Gd Mn, ×4, 12.55, +28.6
Mn Gd Mn Gd Mn Gd Gd Mn Mn Mn Gd Gd Gd Gd Mn Mn, ×4, 12.43, +29.6
Gd Mn Gd Mn Mn Gd Mn Gd Mn Mn Gd Gd Mn Gd Gd Mn, ×4, 12.60, +29.9
Mn Mn Mn Gd Gd Gd Mn Gd Mn Mn Gd Gd Mn Gd Mn Gd, ×4, 12.60, +28.9
Gd Mn Gd Mn Gd Mn Gd Mn Mn Mn Gd Gd Gd Mn Gd Mn, ×4, 12.60, +20.4
Mn Gd Gd Mn Mn Gd Mn Gd Mn Gd Mn Gd Mn Gd Mn Gd, ×4, 12.58, +29.8
Gd Mn Mn Gd Gd Gd Mn Mn Mn Mn Gd Gd Gd Gd Mn Mn, ×4, 12.19, +21.0
Mn Gd Gd Mn Gd Mn Mn Gd Mn Gd Gd Mn Gd Mn Gd Mn, ×4, 12.61, +30.1
Mn Gd Gd Mn Gd Mn Gd Mn Mn Gd Mn Gd Gd Mn Gd Mn, ×4, 12.65, +29.4
Mn Mn Gd Gd Mn Gd Mn Mn Mn Gd Gd Gd Gd Gd Mn Mn, ×4, 12.29, +29.5
Mn Mn Gd Gd Gd Mn Mn Gd Mn Gd Gd Mn Gd Mn Mn Gd, ×4, 12.48, +29.5
Mn Gd Mn Gd Gd Gd Mn Mn Mn Mn Gd Gd Gd Gd Mn Mn, ×4, 12.47, +22.7
Mn Mn Gd Gd Gd Gd Gd Mn Mn Mn Gd Gd Mn Mn Mn Gd, ×4, 12.36, +29.0
Mn Gd Gd Gd Gd Mn Gd Mn Mn Mn Gd Gd Mn Gd Mn Mn, ×4, 12.60, +30.2
Gd Mn Gd Gd Mn Gd Mn Mn Mn Mn Gd Gd Gd Mn Gd Mn, ×4, 12.51, +25.1
Mn Mn Gd Gd Mn Gd Mn Gd Mn Gd Gd Mn Gd Gd Mn Mn, ×4, 12.28, +29.9
Mn Mn Gd Gd Gd Gd Mn Gd Mn Mn Gd Gd Gd Mn Mn Mn, ×4, 12.33, +24.0
Gd Gd Mn Mn Mn Gd Gd Gd Mn Mn Gd Mn Gd Mn Gd Mn, ×4, 12.66, +26.7
Mn Gd Mn Gd Gd Mn Gd Mn Mn Gd Mn Gd Gd Mn Mn Gd, ×4, 12.65, +29.4
Gd Mn Gd Mn Mn Gd Gd Mn Mn Mn Gd Gd Gd Mn Gd Mn, ×4, 12.48, +25.8
Mn Mn Gd Gd Gd Gd Mn Mn Gd Mn Mn Gd Gd Mn Gd Mn, ×4, 12.43, +29.5
Mn Mn Gd Gd Gd Gd Mn Mn Mn Gd Gd Gd Mn Gd Mn Mn, ×4, 12.32, +23.3
Gd Mn Gd Gd Mn Mn Gd Mn Mn Mn Gd Gd Gd Gd Mn Mn, ×4, 12.38, +29.5
Mn Gd Mn Gd Gd Gd Mn Mn Gd Mn Gd Mn Mn Gd Mn Gd, ×4, 12.61, +22.4
Mn Mn Gd Gd Gd Gd Mn Mn Gd Mn Mn Gd Gd Gd Mn Mn, ×4, 12.19, +21.0
Gd Gd Gd Mn Gd Gd Mn Mn Mn Mn Mn Gd Gd Gd Mn Mn, ×4, 12.43, +28.9
Mn Gd Gd Gd Gd Gd Mn Mn Mn Mn Gd Gd Mn Gd Mn Mn, ×4, 12.29, +29.5
Mn Gd Gd Mn Gd Mn Gd Mn Mn Mn Gd Mn Gd Gd Mn Gd, ×4, 12.60, +29.2
Mn Mn Gd Gd Gd Gd Mn Mn Mn Mn Gd Gd Gd Gd Mn Mn, P2/c, ×1, 12.23, +15.2
Mn Gd Mn Gd Mn Gd Mn Gd Mn Gd Gd Gd Gd Mn Mn Mn, ×4, 12.66, +25.8
Mn Mn Gd Gd Mn Gd Mn Gd Mn Gd Gd Mn Gd Mn Gd Mn, ×4, 12.55, +24.9
Mn Gd Gd Gd Gd Mn Mn Mn Mn Mn Gd Gd Gd Mn Mn Gd, ×4, 12.33, +28.3
Mn Gd Mn Gd Mn Gd Mn Gd Mn Gd Mn Gd Mn Gd Mn Gd, P-1, ×2, 12.71, +12.7
Gd Mn Gd Mn Gd Gd Mn Gd Mn Gd Mn Gd Gd Mn Mn Mn, ×4, 12.63, +29.8

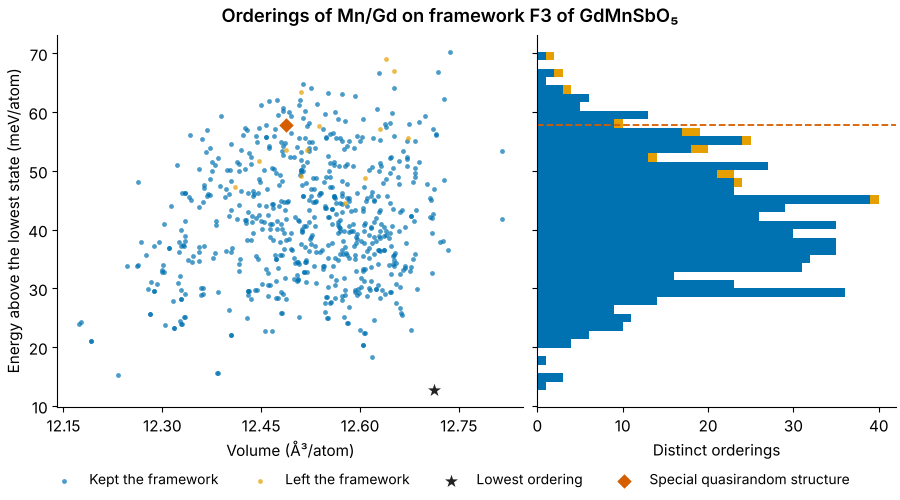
A sample of 646 orderings of Mn/Gd in the 64-atom cell of framework F3, weighted towards low energies, lies from +12.7 to +70.3 meV/atom once relaxed. The special quasirandom structure lies at +57.8. In 14 the atoms left the framework.
